# Permittivity and Born charges: Mg2SbP3O12, polymorph F1

The nominal charges in Mg2SbP3O12 are Mg +2, Sb +5, P +5 and O -2.

The state of this polymorph that was run is F2-1.

## The electrons' response

A steady field polarises the electrons while the nuclei stay where they are. Density-functional perturbation theory gives that response, local fields included, here in r²SCAN in our DFT code, starting from a mesh of 3×3×3 k-points. The cell is the one that was relaxed for the vibrations, in r²SCAN+rVV10, and the axes are its Cartesian ones. The gap in this run is 3.17 eV.

It returned the following, as our script lays it out, with the sites numbered from 0 in the order O1, O2, O3, O4, O5, O6, O7, O8, O9, O10, O11, O12, O13, O14, O15, O16, O17, O18, O19, O20, O21, O22, O23, O24, Mg1, Mg2, Mg3, Mg4, P1, P2, P3, P4, P5, P6, Sb1, Sb2.

```
  ε∞ (high-frequency dielectric tensor):
        2.908958    -0.042718     0.017352
       -0.042718     2.860278     0.033860
        0.017352     0.033860     2.931032
  Born effective charges Z* (e; rows j = field, columns β = displacement):
    site 0:
         -1.520170    -0.270257    -0.543146
         -0.220216    -1.491456    -0.365804
         -0.557616    -0.269339    -1.946783
    site 1:
         -1.503072     0.190856     0.573096
          0.225201    -1.400746    -0.178006
          0.562264    -0.272952    -2.057178
    site 2:
         -1.386571     0.375806     0.620296
          0.482993    -1.834739    -0.601122
          0.733162    -0.571287    -2.195120
    site 3:
         -1.649806     0.282216    -0.114575
          0.480050    -1.651265     0.212099
         -0.277833     0.217759    -1.233269
    site 4:
         -1.678999     0.441564    -0.168602
          0.602083    -1.699733     0.210577
         -0.236793     0.223435    -1.266010
    site 5:
         -1.517187     0.459397     0.782287
          0.487706    -1.930827    -0.717954
          0.662545    -0.590102    -2.057643
    site 6:
         -1.386571     0.375806     0.620296
          0.482993    -1.834739    -0.601122
          0.733162    -0.571287    -2.195120
    site 7:
         -1.508525    -0.210545    -0.891482
         -0.128977    -1.383631     0.009403
         -0.813264    -0.115092    -2.650379
    site 8:
         -1.382245    -0.166665    -0.691716
         -0.153603    -1.388087    -0.146082
         -0.858037    -0.179098    -2.610127
    site 9:
         -1.517187     0.459397     0.782287
          0.487706    -1.930827    -0.717954
          0.662545    -0.590102    -2.057643
    site 10:
         -1.632788    -0.348018     0.139131
         -0.234070    -1.394182     0.057542
          0.092549     0.062698    -1.283898
    site 11:
         -1.705689     0.306038    -0.141911
          0.579019    -1.681277     0.235671
         -0.160416     0.214929    -1.181262
    site 12:
         -1.705689     0.306038    -0.141911
          0.579019    -1.681277     0.235671
         -0.160416     0.214929    -1.181262
    site 13:
         -1.632788    -0.348018     0.139131
         -0.234070    -1.394182     0.057542
          0.092549     0.062698    -1.283898
    site 14:
         -2.320959    -0.921873     0.433155
         -0.538258    -1.619506     0.172119
          0.380247     0.287776    -1.177774
    site 15:
         -1.382245    -0.166665    -0.691716
         -0.153603    -1.388087    -0.146082
         -0.858037    -0.179098    -2.610127
    site 16:
         -1.508525    -0.210545    -0.891482
         -0.128977    -1.383631     0.009403
         -0.813264    -0.115092    -2.650379
    site 17:
         -2.307484    -0.960880     0.332143
         -0.648946    -1.627679     0.269062
          0.101366     0.147713    -1.157806
    site 18:
         -2.307484    -0.960880     0.332143
         -0.648946    -1.627679     0.269062
          0.101366     0.147713    -1.157806
    site 19:
         -1.678999     0.441564    -0.168602
          0.602083    -1.699733     0.210577
         -0.236793     0.223435    -1.266010
    site 20:
         -1.649806     0.282216    -0.114575
          0.480050    -1.651265     0.212099
         -0.277833     0.217759    -1.233269
    site 21:
         -2.320959    -0.921873     0.433155
         -0.538258    -1.619506     0.172119
          0.380247     0.287776    -1.177774
    site 22:
         -1.503072     0.190856     0.573096
          0.225201    -1.400746    -0.178006
          0.562264    -0.272952    -2.057178
    site 23:
         -1.520170    -0.270257    -0.543146
         -0.220216    -1.491456    -0.365804
         -0.557616    -0.269339    -1.946783
    site 24:
          2.383989    -0.304863     0.122495
          0.184871     2.015089     0.163326
         -0.076649     0.156534     2.351915
    site 25:
          2.178362     0.179262    -0.017088
         -0.250666     2.520257    -0.257445
          0.019348    -0.224963     2.031280
    site 26:
          2.301013     0.202952    -0.105616
         -0.281946     2.443640    -0.090884
          0.156837    -0.111772     2.229683
    site 27:
          2.301013     0.202952    -0.105616
         -0.281946     2.443640    -0.090884
          0.156837    -0.111772     2.229683
    site 28:
          3.769276     0.556264    -0.399374
         -0.361090     3.544113     0.539336
         -0.155610     0.045607     3.514844
    site 29:
          3.700274     0.704464    -0.101227
         -0.112946     3.236319    -0.239970
          0.335220     0.259029     3.834087
    site 30:
          3.234825    -0.028784     0.005169
         -0.605814     3.200393     0.415358
          0.249632     0.413213     4.089533
    site 31:
          3.234825    -0.028784     0.005169
         -0.605814     3.200393     0.415358
          0.249632     0.413213     4.089533
    site 32:
          3.700274     0.704464    -0.101227
         -0.112946     3.236319    -0.239970
          0.335220     0.259029     3.834087
    site 33:
          3.769276     0.556264    -0.399374
         -0.361090     3.544113     0.539336
         -0.155610     0.045607     3.514844
    site 34:
          4.826930    -0.549734     0.219668
          0.461712     4.410988     0.265714
         -0.185603     0.271697     4.957503
    site 35:
          4.826930    -0.549734     0.219668
          0.461712     4.410988     0.265714
         -0.185603     0.271697     4.957503
  Z* charge neutrality: 0.01434829 e pre-enforcement
  ε∞ is read to err by 0.013055, Z* by 0.001603 e
```

This build chooses its own k-points for the field. Its relative estimates, times the values, put the error of ε∞ at 0.0131 and that of the charges at 0.0016 e.

The principal values of the electronic permittivity ε∞ are 2.822, 2.933 and 2.945, with a mean of 2.900. Their square roots, 1.680, 1.713 and 1.716, are the refractive indices well below the gap and above the vibrations.

## Born charges

A Born charge Z*(αβ) is the dipole along α that appears for each Å that the atom moves along β, which is also the force along β in a field along α. The charges have to sum to zero over the cell. Our DFT code's raw ones missed that by 0.014 e, which it took off itself. The printed tensors come to the following in e, for one atom of each site:

| Site | Atoms | Mean | Principal values of the symmetric part |
| --- | --- | --- | --- |
| O1 | 2 | -1.653 | -2.49 -1.33 -1.14 |
| O2 | 2 | -1.654 | -2.50 -1.33 -1.13 |
| O3 | 2 | -1.805 | -3.02 -1.41 -0.99 |
| O4 | 2 | -1.511 | -2.13 -1.27 -1.14 |
| O5 | 2 | -1.548 | -2.30 -1.18 -1.16 |
| O6 | 2 | -1.835 | -3.11 -1.38 -1.02 |
| O8 | 2 | -1.848 | -3.11 -1.42 -1.01 |
| O9 | 2 | -1.793 | -3.01 -1.37 -0.99 |
| O11 | 2 | -1.437 | -1.86 -1.26 -1.20 |
| O12 | 2 | -1.523 | -2.21 -1.27 -1.09 |
| O15 | 2 | -1.706 | -2.91 -1.16 -1.05 |
| O18 | 2 | -1.698 | -2.89 -1.15 -1.05 |
| Mg1 | 1 | 2.250 | 1.94 2.39 2.42 |
| Mg2 | 1 | 2.243 | 1.93 2.18 2.62 |
| Mg3 | 2 | 2.325 | 2.19 2.29 2.50 |
| P1 | 2 | 3.609 | 3.12 3.74 3.97 |
| P2 | 2 | 3.590 | 3.09 3.73 3.95 |
| P3 | 2 | 3.508 | 2.78 3.49 4.25 |
| Sb1 | 2 | 4.732 | 4.30 4.83 5.07 |

The mean Born charges are -1.67 on O (nominally -2), +2.29 on Mg (nominally +2), +3.57 on P (nominally +5) and +4.73 on Sb (nominally +5). A Born charge differs from the ion's own charge because electrons shift along the bonds as their lengths change. The nominal charges are only those assumed for the formula, and needn't be the ions' own.

## The lattice's part

In a slow field the ions move too, along the modes that were calculated for the vibrations at Γ. A mode with the mass-weighted eigenvector e has the dipole p(α) = Σ Z*(αβ) e(β)/√m, summed over the atoms, and adds 4π(e²/4πε₀) p(α) p(β)/(V ω²) to the permittivity, where e²/4πε₀ = 14.400 eV Å.

For the mode that adds most, at 300 cm⁻¹ (Au), |p|² is 1.13338 e²/amu, ω² is 0.33064 eV/Å²/amu and V is 396.34 Å³. So it adds 4π × 14.400 × 1.13338/(396.34 × 0.33064) = 1.565 to the trace, or 0.522 to the mean. All the real modes that carry a dipole follow.

| cm⁻¹ | Symmetry | Dipole p (e/√amu) | Δε xx | yy | zz | yz | xz | xy | Mean |
| --- | --- | --- | --- | --- | --- | --- | --- | --- | --- |
| 146.4 | Au | 0.1123 0.0639 0.0078 | 0.073 | 0.024 | 0.000 | 0.003 | 0.005 | 0.042 | 0.032 |
| 156.4 | Au | -0.1404 -0.0358 -0.1609 | 0.100 | 0.007 | 0.131 | 0.029 | 0.115 | 0.026 | 0.079 |
| 166.2 | Au | -0.0451 -0.1906 -0.4151 | 0.009 | 0.163 | 0.775 | 0.356 | 0.084 | 0.039 | 0.316 |
| 172.1 | Au | -0.0873 -0.0273 0.3189 | 0.032 | 0.003 | 0.426 | -0.036 | -0.117 | 0.010 | 0.154 |
| 174.9 | Au | -0.0541 -0.0424 0.1539 | 0.012 | 0.007 | 0.096 | -0.026 | -0.034 | 0.009 | 0.038 |
| 184.6 | Au | 0.0561 0.3603 0.2230 | 0.011 | 0.473 | 0.181 | 0.293 | 0.046 | 0.074 | 0.222 |
| 185.4 | Au | 0.1014 0.0505 -0.2222 | 0.037 | 0.009 | 0.178 | -0.041 | -0.081 | 0.018 | 0.075 |
| 195.9 | Au | 0.0521 0.3716 -0.2663 | 0.009 | 0.447 | 0.229 | -0.320 | -0.045 | 0.063 | 0.228 |
| 206.5 | Au | -0.0645 -0.1784 0.0555 | 0.012 | 0.093 | 0.009 | -0.029 | -0.010 | 0.034 | 0.038 |
| 217.3 | Au | 0.0375 -0.2481 0.1780 | 0.004 | 0.162 | 0.083 | -0.116 | 0.018 | -0.024 | 0.083 |
| 231.0 | Au | -0.0164 0.5211 0.3451 | 0.001 | 0.632 | 0.277 | 0.419 | -0.013 | -0.020 | 0.303 |
| 240.9 | Au | -0.0378 0.1586 -0.1411 | 0.003 | 0.054 | 0.043 | -0.048 | 0.011 | -0.013 | 0.033 |
| 244.3 | Au | 0.0050 0.3940 -0.4080 | 0.000 | 0.323 | 0.346 | -0.334 | -0.004 | 0.004 | 0.223 |
| 257.3 | Au | -0.0152 0.2326 0.0760 | 0.000 | 0.101 | 0.011 | 0.033 | -0.002 | -0.007 | 0.038 |
| 269.5 | Au | 0.0024 -0.1417 0.1036 | 0.000 | 0.034 | 0.018 | -0.025 | 0.000 | -0.001 | 0.018 |
| 283.1 | Au | -0.1103 -0.1185 -0.1112 | 0.019 | 0.022 | 0.019 | 0.020 | 0.019 | 0.020 | 0.020 |
| 293.7 | Au | 0.1350 -0.1431 0.0372 | 0.026 | 0.029 | 0.002 | -0.008 | 0.007 | -0.028 | 0.019 |
| 299.9 | Au | 0.0502 -0.3811 -0.9928 | 0.003 | 0.201 | 1.361 | 0.522 | -0.069 | -0.026 | 0.522 |
| 311.9 | Au | 0.0798 -0.2741 -0.8162 | 0.008 | 0.096 | 0.850 | 0.285 | -0.083 | -0.028 | 0.318 |
| 318.3 | Au | -0.3146 -0.2738 -0.1743 | 0.121 | 0.092 | 0.037 | 0.058 | 0.067 | 0.106 | 0.083 |
| 331.1 | Au | 0.2174 0.0365 -0.2355 | 0.054 | 0.002 | 0.063 | -0.010 | -0.058 | 0.009 | 0.039 |
| 339.8 | Au | 0.6190 0.2558 0.0939 | 0.412 | 0.070 | 0.009 | 0.026 | 0.062 | 0.170 | 0.164 |
| 349.9 | Au | 0.5438 0.0518 -0.1170 | 0.300 | 0.003 | 0.014 | -0.006 | -0.065 | 0.029 | 0.106 |
| 374.3 | Au | 0.0703 0.1189 -0.1484 | 0.004 | 0.013 | 0.020 | -0.016 | -0.009 | 0.007 | 0.012 |
| 398.2 | Au | -0.3212 0.2325 -0.3072 | 0.081 | 0.042 | 0.074 | -0.056 | 0.077 | -0.058 | 0.066 |
| 419.1 | Au | -0.2998 0.5609 -0.0354 | 0.064 | 0.222 | 0.001 | -0.014 | 0.008 | -0.119 | 0.096 |
| 444.0 | Au | 0.1561 0.5264 -0.2487 | 0.015 | 0.175 | 0.039 | -0.082 | -0.024 | 0.052 | 0.076 |
| 458.4 | Au | 0.2089 -0.2647 0.3381 | 0.026 | 0.041 | 0.068 | -0.053 | 0.042 | -0.033 | 0.045 |
| 461.1 | Au | 0.0729 0.2101 0.0336 | 0.003 | 0.026 | 0.001 | 0.004 | 0.001 | 0.009 | 0.010 |
| 466.2 | Au | 0.2675 -0.2211 -0.1677 | 0.041 | 0.028 | 0.016 | 0.021 | -0.026 | -0.034 | 0.028 |
| 494.2 | Au | -0.9360 0.0517 -0.0607 | 0.445 | 0.001 | 0.002 | -0.002 | 0.029 | -0.025 | 0.150 |
| 518.2 | Au | -0.4325 -0.0553 -0.2546 | 0.086 | 0.001 | 0.030 | 0.007 | 0.051 | 0.011 | 0.039 |
| 529.0 | Au | 0.4642 -0.1786 -0.2615 | 0.096 | 0.014 | 0.030 | 0.021 | -0.054 | -0.037 | 0.047 |
| 529.7 | Au | -0.5935 -0.1090 -0.0198 | 0.156 | 0.005 | 0.000 | 0.001 | 0.005 | 0.029 | 0.054 |
| 537.1 | Au | -0.1898 0.0164 -0.0047 | 0.015 | 0.000 | 0.000 | 0.000 | 0.000 | -0.001 | 0.005 |
| 548.1 | Au | -0.3884 0.1262 0.0953 | 0.062 | 0.007 | 0.004 | 0.005 | -0.015 | -0.020 | 0.024 |
| 568.8 | Au | 0.1352 0.0624 0.0342 | 0.007 | 0.001 | 0.000 | 0.001 | 0.002 | 0.003 | 0.003 |
| 582.0 | Au | 0.2597 -0.0030 0.1475 | 0.025 | 0.000 | 0.008 | 0.000 | 0.014 | 0.000 | 0.011 |
| 587.2 | Au | -0.0521 0.1085 0.2325 | 0.001 | 0.004 | 0.019 | 0.009 | -0.004 | -0.002 | 0.008 |
| 652.2 | Au | 0.1723 0.9065 -0.3539 | 0.009 | 0.240 | 0.037 | -0.094 | -0.018 | 0.046 | 0.095 |
| 660.5 | Au | -0.1200 -0.2212 0.2024 | 0.004 | 0.014 | 0.012 | -0.013 | -0.007 | 0.008 | 0.010 |
| 675.2 | Au | -0.0339 -0.2911 0.1076 | 0.000 | 0.023 | 0.003 | -0.009 | -0.001 | 0.003 | 0.009 |
| 803.1 | Au | -0.0889 -0.7673 -1.9035 | 0.002 | 0.113 | 0.698 | 0.281 | 0.033 | 0.013 | 0.271 |
| 845.8 | Au | 0.7456 -0.2024 -0.3951 | 0.096 | 0.007 | 0.027 | 0.014 | -0.051 | -0.026 | 0.044 |
| 887.9 | Au | -1.2017 0.1760 -0.3268 | 0.227 | 0.005 | 0.017 | -0.009 | 0.062 | -0.033 | 0.083 |
| 931.9 | Au | 0.2369 -0.3120 -0.4956 | 0.008 | 0.014 | 0.035 | 0.022 | -0.017 | -0.011 | 0.019 |
| 971.9 | Au | -1.1152 -0.9881 0.3701 | 0.163 | 0.128 | 0.018 | -0.048 | -0.054 | 0.145 | 0.103 |
| 1024.0 | Au | 0.0210 0.0938 0.0898 | 0.000 | 0.001 | 0.001 | 0.001 | 0.000 | 0.000 | 0.001 |
| 1070.8 | Au | -0.0972 0.3997 1.2101 | 0.001 | 0.017 | 0.159 | 0.052 | -0.013 | -0.004 | 0.059 |
| 1092.7 | Au | 0.7702 0.6624 -0.1178 | 0.062 | 0.046 | 0.001 | -0.008 | -0.009 | 0.053 | 0.036 |
| 1130.1 | Au | -0.8765 0.4938 -0.1730 | 0.075 | 0.024 | 0.003 | -0.008 | 0.015 | -0.042 | 0.034 |
| 1234.6 | Au | 0.9453 -1.2046 0.5620 | 0.073 | 0.118 | 0.026 | -0.055 | 0.043 | -0.093 | 0.072 |
| 1244.7 | Au | 0.1711 -0.2370 -0.3111 | 0.002 | 0.005 | 0.008 | 0.006 | -0.004 | -0.003 | 0.005 |
| 1277.9 | Au | 0.2905 0.6987 -0.2423 | 0.006 | 0.037 | 0.004 | -0.013 | -0.005 | 0.015 | 0.016 |

With ε∞, the static permittivity is:

```
 6.012   0.314  -0.060
 0.314   7.280   1.045
-0.060   1.045   9.451
```

Its principal values are 5.91, 6.96 and 9.87, with a mean of 7.58, of which the lattice gives 62%. It is the value at fixed cell shape, harmonic and at 0 K.

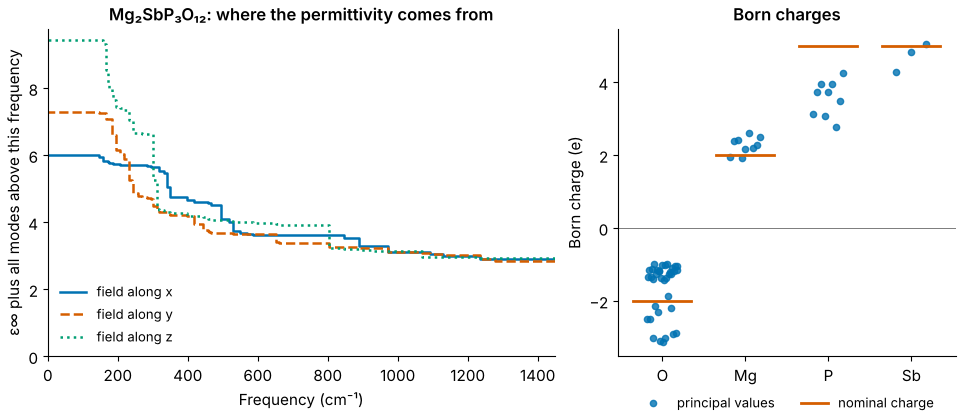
Left: the diagonal entries of the permittivity of polymorph F1 of Mg2SbP3O12, as ε∞ plus what each real polar mode adds, summed from the highest mode down, so that they reach the static values at zero frequency. Right: the three principal values of the Born charge of each site, by element.

## Longitudinal modes

A long longitudinal wave of polarisation carries its own field, which stiffens it. For a wave along the unit vector q, the dynamical matrix gains 4π(e²/4πε₀) (q·p)(q·p)′/(V q·ε∞·q) between any two polar modes. The table has the polar modes' frequencies in cm⁻¹, in order, without that field and for waves along each axis. A row needn't be one mode throughout, since the field mixes them.

| No field | q along x | q along y | q along z |
| --- | --- | --- | --- |
| 146.4 | 147.2 | 146.6 | 146.4 |
| 156.4 | 157.6 | 156.4 | 156.8 |
| 166.2 | 166.3 | 167.3 | 168.8 |
| 172.1 | 172.6 | 172.2 | 174.2 |
| 174.9 | 175.1 | 174.9 | 177.6 |
| 184.6 | 184.7 | 185.4 | 185.0 |
| 185.4 | 186.1 | 187.7 | 189.0 |
| 195.9 | 196.1 | 200.7 | 199.7 |
| 206.5 | 206.7 | 207.9 | 206.6 |
| 217.3 | 217.4 | 219.0 | 218.2 |
| 231.0 | 231.0 | 237.3 | 233.6 |
| 240.9 | 240.9 | 241.4 | 241.1 |
| 244.3 | 244.3 | 253.4 | 249.8 |
| 257.3 | 257.4 | 264.4 | 257.6 |
| 269.5 | 269.5 | 272.0 | 269.7 |
| 283.1 | 283.4 | 283.9 | 283.3 |
| 293.7 | 294.1 | 294.2 | 293.7 |
| 299.9 | 299.9 | 305.3 | 306.7 |
| 311.9 | 312.0 | 314.8 | 318.1 |
| 318.3 | 320.0 | 326.4 | 330.1 |
| 331.1 | 331.7 | 331.2 | 339.5 |
| 339.8 | 344.6 | 345.2 | 349.3 |
| 349.9 | 365.5 | 350.2 | 370.6 |
| 374.3 | 374.6 | 374.9 | 382.0 |
| 398.2 | 401.6 | 399.7 | 409.6 |
| 419.1 | 421.8 | 427.6 | 419.2 |
| 444.0 | 444.6 | 452.8 | 446.8 |
| 458.4 | 459.1 | 460.0 | 461.0 |
| 461.1 | 461.2 | 464.3 | 463.5 |
| 466.2 | 467.4 | 478.2 | 470.8 |
| 494.2 | 507.3 | 494.5 | 494.4 |
| 518.2 | 521.1 | 518.4 | 520.4 |
| 529.0 | 529.3 | 529.4 | 529.7 |
| 529.7 | 536.6 | 531.2 | 532.4 |
| 537.1 | 544.4 | 537.1 | 537.1 |
| 548.1 | 566.6 | 548.8 | 548.5 |
| 568.8 | 574.1 | 568.9 | 568.8 |
| 582.0 | 587.0 | 582.0 | 582.5 |
| 587.2 | 593.7 | 587.5 | 589.0 |
| 652.2 | 653.4 | 659.8 | 654.6 |
| 660.5 | 661.2 | 670.5 | 661.7 |
| 675.2 | 675.2 | 686.0 | 675.5 |
| 803.1 | 803.2 | 818.2 | 842.8 |
| 845.8 | 852.4 | 847.2 | 877.4 |
| 887.9 | 913.6 | 888.6 | 899.6 |
| 931.9 | 933.4 | 933.4 | 943.3 |
| 971.9 | 1005.5 | 993.0 | 977.5 |
| 1024.0 | 1024.1 | 1024.3 | 1024.2 |
| 1070.8 | 1071.0 | 1073.3 | 1092.3 |
| 1092.7 | 1102.8 | 1101.7 | 1115.3 |
| 1130.1 | 1153.7 | 1136.1 | 1133.1 |
| 1234.6 | 1244.2 | 1244.1 | 1240.4 |
| 1244.7 | 1260.5 | 1258.5 | 1251.2 |
| 1277.9 | 1283.3 | 1301.3 | 1280.2 |

The Lyddane–Sachs–Teller relation checks the bookkeeping: the product of the squared frequencies with the field, over that without it, has to equal ε(0)/ε∞ along q. Along x the product is 2.067, and 6.012/2.909 = 2.067. Along y the product is 2.545, and 7.280/2.860 = 2.545. Along z the product is 3.224, and 9.451/2.931 = 3.224.

Over all directions the highest polar vibration reaches 1307 cm⁻¹, against 1278 without the field.

## Error bars

The response was calculated again on the same structure in HSE06, from a mesh of 3×3×2, to see how much rests on the functional. That run printed:

```
  ε∞ (high-frequency dielectric tensor):
        2.829368    -0.037344     0.015244
       -0.037344     2.788909     0.029976
        0.015244     0.029976     2.848838
  Born effective charges Z* (e; rows j = field, columns β = displacement):
    site 0:
        -1.52585   -0.26475   -0.54544
        -0.22327   -1.50290   -0.36674
        -0.55534   -0.26976   -1.96108
    site 1:
        -1.51008    0.19608    0.57156
         0.22209   -1.41248   -0.17897
         0.56279   -0.27477   -2.06860
    site 2:
        -1.40544    0.38643    0.62051
         0.49239   -1.86498   -0.60172
         0.72970   -0.57684   -2.20474
    site 3:
        -1.66408    0.29305   -0.11804
         0.47881   -1.66185    0.21363
        -0.27555    0.22564   -1.23893
    site 4:
        -1.68609    0.45077   -0.17329
         0.59827   -1.71720    0.21640
        -0.23502    0.22854   -1.27548
    site 5:
        -1.52842    0.46674    0.77513
         0.49443   -1.95914   -0.72079
         0.65994   -0.60138   -2.07132
    site 6:
        -1.40544    0.38643    0.62051
         0.49239   -1.86498   -0.60172
         0.72970   -0.57684   -2.20474
    site 7:
        -1.52005   -0.20034   -0.89074
        -0.12274   -1.39880    0.01315
        -0.81643   -0.10258   -2.67783
    site 8:
        -1.40105   -0.15959   -0.70020
        -0.14443   -1.40358   -0.13803
        -0.86285   -0.16540   -2.63237
    site 9:
        -1.52842    0.46674    0.77513
         0.49443   -1.95914   -0.72079
         0.65994   -0.60138   -2.07132
    site 10:
        -1.64958   -0.34524    0.13803
        -0.23889   -1.40937    0.06026
         0.09475    0.06510   -1.29399
    site 11:
        -1.71651    0.31581   -0.14542
         0.57559   -1.69454    0.23796
        -0.16145    0.21216   -1.18746
    site 12:
        -1.71651    0.31581   -0.14542
         0.57559   -1.69454    0.23796
        -0.16145    0.21216   -1.18746
    site 13:
        -1.64958   -0.34524    0.13803
        -0.23889   -1.40937    0.06026
         0.09475    0.06510   -1.29399
    site 14:
        -2.33534   -0.91151    0.42762
        -0.55091   -1.62783    0.16819
         0.38096    0.27881   -1.18947
    site 15:
        -1.40105   -0.15959   -0.70020
        -0.14443   -1.40358   -0.13803
        -0.86285   -0.16540   -2.63237
    site 16:
        -1.52005   -0.20034   -0.89074
        -0.12274   -1.39880    0.01315
        -0.81643   -0.10258   -2.67783
    site 17:
        -2.32239   -0.94887    0.32914
        -0.65884   -1.63101    0.26479
         0.10992    0.14891   -1.17424
    site 18:
        -2.32239   -0.94887    0.32914
        -0.65884   -1.63101    0.26479
         0.10992    0.14891   -1.17424
    site 19:
        -1.68609    0.45077   -0.17329
         0.59827   -1.71720    0.21640
        -0.23502    0.22854   -1.27548
    site 20:
        -1.66408    0.29305   -0.11804
         0.47881   -1.66185    0.21363
        -0.27555    0.22564   -1.23893
    site 21:
        -2.33534   -0.91151    0.42762
        -0.55091   -1.62783    0.16819
         0.38096    0.27881   -1.18947
    site 22:
        -1.51008    0.19608    0.57156
         0.22209   -1.41248   -0.17897
         0.56279   -0.27477   -2.06860
    site 23:
        -1.52585   -0.26475   -0.54544
        -0.22327   -1.50290   -0.36674
        -0.55534   -0.26976   -1.96108
    site 24:
         2.38880   -0.30505    0.12316
         0.18610    2.03408    0.15508
        -0.07775    0.14957    2.35408
    site 25:
         2.18462    0.18131   -0.02495
        -0.24297    2.53264   -0.25490
         0.02942   -0.22783    2.04569
    site 26:
         2.30105    0.20663   -0.10344
        -0.27618    2.45172   -0.09252
         0.14810   -0.11020    2.23573
    site 27:
         2.30105    0.20663   -0.10344
        -0.27618    2.45172   -0.09252
         0.14810   -0.11020    2.23573
    site 28:
         3.79213    0.52440   -0.37778
        -0.35403    3.57123    0.53706
        -0.15078    0.06616    3.54572
    site 29:
         3.72741    0.66461   -0.09576
        -0.11083    3.25599   -0.22743
         0.32725    0.24682    3.86857
    site 30:
         3.27301   -0.05131    0.01511
        -0.60982    3.24354    0.39983
         0.25132    0.39863    4.10318
    site 31:
         3.27301   -0.05131    0.01511
        -0.60982    3.24354    0.39983
         0.25132    0.39863    4.10318
    site 32:
         3.72741    0.66461   -0.09576
        -0.11083    3.25599   -0.22743
         0.32725    0.24682    3.86857
    site 33:
         3.79213    0.52440   -0.37778
        -0.35403    3.57123    0.53706
        -0.15078    0.06616    3.54572
    site 34:
         4.88459   -0.56104    0.22392
         0.45681    4.47783    0.26483
        -0.18314    0.26929    5.02244
    site 35:
         4.88459   -0.56104    0.22392
         0.45681    4.47783    0.26483
        -0.18314    0.26929    5.02244
  Z* charge neutrality: 4.658e-6 e pre-enforcement
```

Its mean ε∞ is 2.8224, and its Born charges differ from the first run's by at most 0.067 e.

The mean of ε∞ is 2.90 ± 0.02. Worked out again, it changes by 0.013 with ε∞ raised by the program's estimate of its error. With the field's response in HSE06 instead it is 2.82, which the error bar leaves out.

The mean static permittivity is 7.58 ± 0.03. Worked out again, it changes by 0.017 with every frequency raised by 0.06%, as the tests moved the first frozen mode, with its noise added in quadrature; by 0.003 with the Born charges raised by the program's estimate of their error; by 0.013 with ε∞ raised by the program's estimate of its error. In quadrature those give 0.022. With the field's response in HSE06 instead it is 7.57, which the error bar leaves out.

The error bars are numerical, and rounded up. They leave out the functional's own error, which is usually the larger, and all effects of temperature.

```
Our DFT code, r²SCAN, ε∞ and the Born charges: 36 atoms (P-1 at rest), 3×3×3 k-points, 500 eV, 4 s on one NVIDIA H100 GPU
Our DFT code, HSE06, ε∞ and the Born charges: 36 atoms (P-1 at rest), 3×3×2 k-points, 500 eV, 68 s on one NVIDIA H100 GPU
```

## Limits

The static value is harmonic, at 0 K and fixed cell shape, and leaves out any conduction by ions or electrons.
